# The vibrations of AcV9Sn2

AcV9Sn2 is treated as an alloy, with no charges. These are the harmonic vibrations of its low states, in the open learned potential PET-OMat (pet-omat-s v1.0.0), an open potential that learned PBE.

## S1, at 0.0 meV/atom

Harmonic phonons, in a supercell of 84 atoms: the mean frequency is 5.25 THz and the highest 9.22 THz.
At Γ, in THz: 0.00 0.00 0.00 1.97 1.97 2.01 2.01 2.59 3.09 3.10 3.39 4.09 4.10 4.50 4.71 5.12 5.31 5.32 5.36 5.83 5.84 6.16 6.17 6.49 6.73 6.81 6.82 6.84 6.84 7.28 7.31 7.55 8.19 8.24 8.70 9.21
At the few wave vectors tested for instability, no mode lies below 0.3i THz.
The zero-point energy is 32.6 meV/atom. The vibrational free energy is -18.9 meV/atom at 300 K and -319.4 at 900 K, with entropies of 3.93 and 7.14 k per atom.

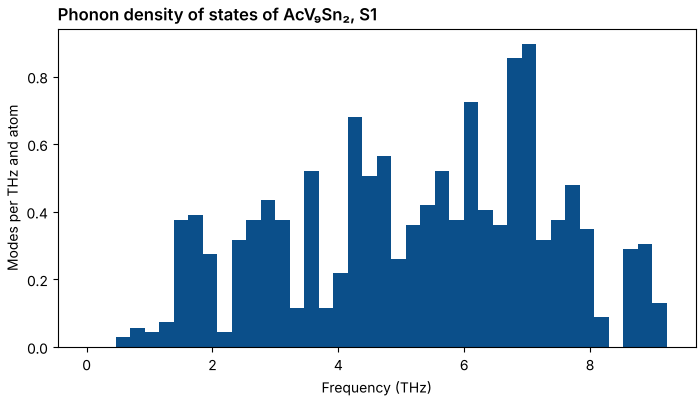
The harmonic phonon density of states of S1, from a supercell of 84 atoms in the learned potential. The mean frequency is 5.25 THz and the highest 9.22 THz.
